# Powder patterns and thermal motion: Cs5NaSb2O8, polymorph F1

DFT here is VASP in r²SCAN+rVV10.

The nominal charges in Cs5NaSb2O8 are Cs +1, Na +1, Sb +5 and O -2.

The phonons here are calculated in the learned interatomic potential that was used for the structure search.

A powder pattern is how a laboratory would recognise the phase. The lines' places follow from the cell by Bragg's law, λ = 2d sin θ, and their strengths from the structure factor F = Σ f·exp(−2π² g·U·g)·exp(2πi g·r), summed over the atoms. Here g is the reciprocal vector of length 1/d, r an atom's place, U its tensor of mean square displacements, and f its scattering strength. For X-rays f starts at the atomic number and falls with sin θ/λ, and for neutrons it's a fixed length, which doesn't grow with the atomic number. Both come from standard tables for neutral, natural atoms. The wavelength is set to λ = 1.5406 Å (copper Kα₁) throughout.

Polymorph F1's values are those of ordering F1-1 (P-1, 32 atoms) alone. It stands for 100% of the weight at 300 K, which is its own and that of any other orderings that weren't calculated and are assigned to it. It is periodic, so disorder among the sites isn't included.

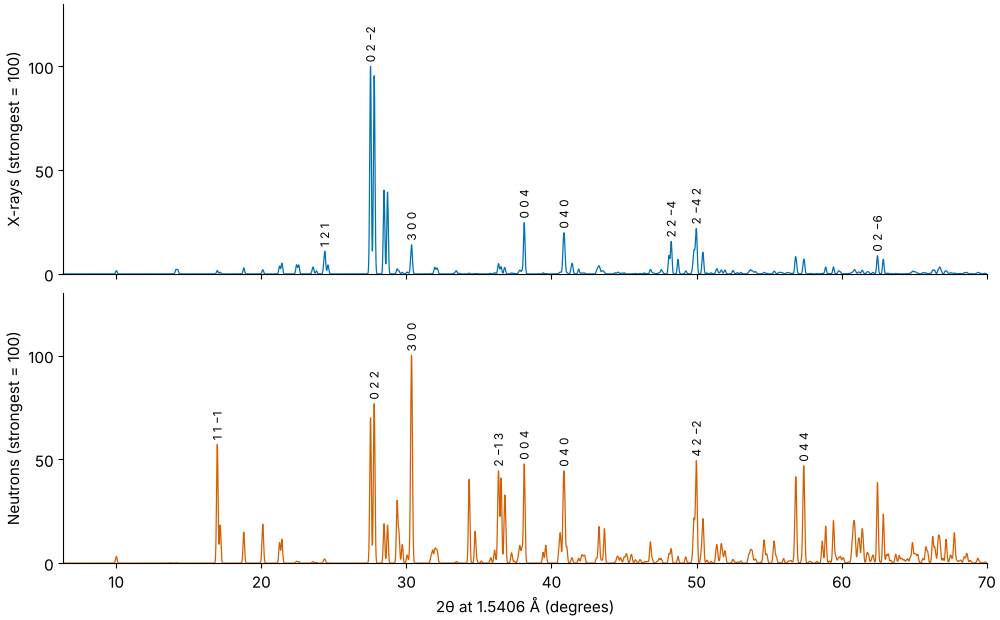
The calculated powder pattern of F1, for X-rays (top) and neutrons (bottom). Lines are given a full width of 0.12°, and some strong peaks are labelled, in the conventional cell of F1, by the reflection that adds the most at their top.

## Polymorph F1

DFT's static cell, in P-1, has a = 8.752, b = 8.769 and c = 9.320 Å, with α = 91.2°, β = 90.1° and γ = 90.1°. The thermal strain comes from the learned potential's phonons in twelve strained cells. To first order it is the elastic compliance times Σ E·γ/V, where E is a mode's energy with its zero-point part, γ its Grüneisen tensor and V the volume. At 300 K that gives 0.76%, 0.76% and 1.23% along a, b and c. The cell then has a = 8.819, b = 8.836 and c = 9.436 Å, with α = 90.5°, β = 89.5° and γ = 89.5°, which is 2.8% larger in volume. The fractional coordinates are left as DFT's.

### Thermal motion

An atom of mass m has U = Σ E·e·e*/(m·ω²), averaged over the mesh's wave vectors and summed over the branches, where E is a mode's energy with its zero-point part and e the atom's part of its eigenvector. These come from the learned potential's harmonic phonons, on a mesh of 8×8×8. A finite mesh misses a little of the longest waves' motion. At 300 K the distinct sites have the following, in Å², with B = 8π²U for the mean.

| Element and Wyckoff letter | x | y | z | Least U | Middle | Greatest | Mean U | B |
| --- | --- | --- | --- | --- | --- | --- | --- | --- |
| O i | 0.2749 | 0.4696 | 0.0128 | 0.0129 | 0.0299 | 0.0345 | 0.0257 | 2.03 |
| O i | 0.2749 | 0.5306 | 0.4851 | 0.0135 | 0.0303 | 0.0366 | 0.0268 | 2.12 |
| O i | 0.3199 | 0.1816 | 0.8227 | 0.0130 | 0.0433 | 0.0614 | 0.0392 | 3.10 |
| O i | 0.6596 | 0.8426 | 0.8485 | 0.0130 | 0.0433 | 0.0614 | 0.0392 | 3.10 |
| O i | 0.3165 | 0.8150 | 0.6801 | 0.0143 | 0.0324 | 0.0445 | 0.0304 | 2.40 |
| O i | 0.6566 | 0.1546 | 0.6478 | 0.0118 | 0.0581 | 0.0624 | 0.0441 | 3.48 |
| O i | 0.9706 | 0.7752 | 0.9943 | 0.0129 | 0.0299 | 0.0345 | 0.0257 | 2.03 |
| O i | 0.9705 | 0.2249 | 0.5089 | 0.0135 | 0.0302 | 0.0367 | 0.0268 | 2.12 |
| Na i | 0.4857 | 0.9980 | 0.7495 | 0.0172 | 0.0216 | 0.0234 | 0.0207 | 1.64 |
| Sb i | 0.7577 | 0.2572 | 0.4993 | 0.0105 | 0.0132 | 0.0148 | 0.0128 | 1.01 |
| Sb i | 0.7576 | 0.7429 | 0.0008 | 0.0105 | 0.0124 | 0.0145 | 0.0125 | 0.99 |
| Cs i | 0.7003 | 0.2019 | 0.9893 | 0.0206 | 0.0215 | 0.0266 | 0.0229 | 1.81 |
| Cs i | 0.7007 | 0.7977 | 0.5084 | 0.0202 | 0.0209 | 0.0268 | 0.0226 | 1.79 |
| Cs i | 0.0073 | 0.5010 | 0.7504 | 0.0252 | 0.0265 | 0.0287 | 0.0268 | 2.12 |
| Cs i | 0.9971 | 0.0012 | 0.2500 | 0.0171 | 0.0207 | 0.0287 | 0.0222 | 1.75 |
| Cs i | 0.5101 | 0.4996 | 0.2499 | 0.0171 | 0.0207 | 0.0287 | 0.0222 | 1.75 |

| T (K) | Mean U of O | Mean U of Na | Mean U of Sb | Mean U of Cs |
| --- | --- | --- | --- | --- |
| 0 | 0.0060 | 0.0043 | 0.0014 | 0.0024 |
| 100 | 0.0124 | 0.0083 | 0.0045 | 0.0080 |
| 200 | 0.0221 | 0.0143 | 0.0085 | 0.0156 |
| 300 | 0.0323 | 0.0207 | 0.0127 | 0.0233 |
| 400 | 0.0426 | 0.0273 | 0.0168 | 0.0311 |
| 600 | 0.0634 | 0.0406 | 0.0252 | 0.0465 |
| 900 | 0.0947 | 0.0607 | 0.0377 | 0.0697 |

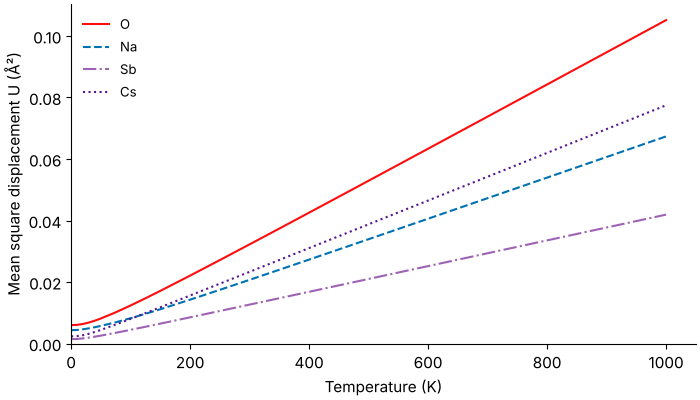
The harmonic mean square displacement along one direction in F1, averaged over directions and over each element's atoms. What remains at 0 K is zero-point motion.

### The strongest X-ray line, worked through

For 0 2 −2, d = 3.2390 Å, so 2θ = 27.52° and sin θ/λ = 0.1544 per Å. Each element's sum is over its atoms in the calculated cell of 32, and holds their phases and thermal factors.

| Element | f (electrons) | Sum, real part | Imaginary part |
| --- | --- | --- | --- |
| O | 6.40 | 3.021 | 0.000 |
| Na | 8.96 | −1.931 | 0.000 |
| Sb | 43.78 | −3.888 | 0.000 |
| Cs | 47.00 | −9.136 | 0.000 |

Adding f times each sum gives |F| = 597.6 electrons. The line's strength is |F|² times the number of equivalent reflections, 2, times the Lorentz and polarisation factor (1 + cos²2θ)/(sin²θ·cos θ) = 32.5. Neutrons have the same form without the factor 1 + cos²2θ.

### Lines

From 2θ = 3.1° to 70°, 355 distinct reflections reach 1% of the strongest for X-rays or for neutrons. These are the 150 strongest. Reflections that overlap are listed apart.

| h k l | d (Å) | 2θ (°) | Equivalents | X-ray F (electrons) | X-ray strength (strongest = 100) | Neutron F (fm) | Neutron strength (strongest = 100) |
| --- | --- | --- | --- | --- | --- | --- | --- |
| 1 −1 1 | 5.2211 | 16.97 | 2 | 29.7 | 0.7 | 28.4 | 32.8 |
| 1 1 1 | 5.2207 | 16.97 | 2 | 49.2 | 1.9 | 27.9 | 31.6 |
| 1 1 −1 | 5.2205 | 16.97 | 2 | 28.0 | 0.6 | 28.5 | 32.9 |
| −1 1 1 | 5.1608 | 17.17 | 2 | 46.6 | 1.6 | 28.0 | 31.2 |
| 0 0 2 | 4.7176 | 18.80 | 2 | 94.4 | 5.5 | 27.6 | 25.3 |
| 0 2 0 | 4.4175 | 20.08 | 2 | 62.2 | 2.1 | 24.2 | 17.1 |
| 2 0 0 | 4.4093 | 20.12 | 2 | 61.6 | 2.0 | 24.3 | 17.2 |
| 0 1 −2 | 4.1771 | 21.25 | 2 | 74.5 | 2.7 | 16.8 | 7.4 |
| 1 0 2 | 4.1754 | 21.26 | 2 | 95.4 | 4.4 | 18.9 | 9.4 |
| 0 1 2 | 4.1460 | 21.41 | 2 | 110.7 | 5.8 | 20.3 | 10.6 |
| 1 0 −2 | 4.1443 | 21.42 | 2 | 91.6 | 4.0 | 18.6 | 9.0 |
| 1 2 1 | 3.6484 | 24.38 | 2 | 117.0 | 4.9 | 1.5 | 0.0 |
| 2 −1 1 | 3.6453 | 24.40 | 2 | 118.4 | 5.1 | 5.1 | 0.5 |
| 2 1 −1 | 3.6449 | 24.40 | 2 | 115.9 | 4.8 | 6.4 | 0.8 |
| −1 2 1 | 3.6177 | 24.59 | 2 | 117.4 | 4.9 | 1.5 | 0.0 |
| 0 2 −2 | 3.2390 | 27.52 | 2 | 597.6 | 100.0 | 60.7 | 58.6 |
| 2 0 2 | 3.2359 | 27.54 | 2 | 585.3 | 95.7 | 63.8 | 64.7 |
| 0 2 2 | 3.2102 | 27.77 | 2 | 582.8 | 93.3 | 68.3 | 73.1 |
| 2 0 −2 | 3.2070 | 27.80 | 2 | 586.6 | 94.3 | 63.3 | 62.6 |
| 2 2 0 | 3.1337 | 28.46 | 2 | 540.7 | 76.2 | 46.4 | 32.2 |
| 2 −2 0 | 3.1079 | 28.70 | 2 | 539.1 | 74.4 | 46.1 | 31.2 |
| 1 −2 2 | 3.0406 | 29.35 | 2 | 63.2 | 1.0 | 30.6 | 13.2 |
| 1 2 −2 | 3.0403 | 29.35 | 2 | 68.6 | 1.1 | 32.3 | 14.7 |
| 2 −1 2 | 3.0386 | 29.37 | 2 | 90.1 | 2.0 | 34.5 | 16.7 |
| 2 1 2 | 3.0384 | 29.37 | 2 | 43.9 | 0.5 | 21.1 | 6.3 |
| 1 2 2 | 3.0283 | 29.47 | 2 | 62.7 | 1.0 | 23.3 | 7.6 |
| 2 1 −2 | 3.0263 | 29.49 | 2 | 87.9 | 1.9 | 34.4 | 16.5 |
| −1 2 2 | 3.0048 | 29.71 | 2 | 68.8 | 1.1 | 25.7 | 9.1 |
| −2 1 2 | 3.0029 | 29.73 | 2 | 42.6 | 0.4 | 21.7 | 6.5 |
| 1 0 3 | 2.9708 | 30.06 | 2 | 57.5 | 0.8 | 21.0 | 5.9 |
| 1 0 −3 | 2.9539 | 30.23 | 2 | 56.4 | 0.7 | 21.3 | 6.0 |
| 0 3 0 | 2.9450 | 30.33 | 2 | 257.4 | 15.1 | 86.1 | 98.3 |
| 3 0 0 | 2.9395 | 30.38 | 2 | 260.4 | 15.4 | 87.0 | 100.0 |
| 1 −1 3 | 2.8207 | 31.70 | 2 | 15.0 | 0.0 | 20.3 | 5.0 |
| 1 1 3 | 2.8110 | 31.81 | 2 | 12.1 | 0.0 | 20.1 | 4.9 |
| 1 1 −3 | 2.8109 | 31.81 | 2 | 16.2 | 0.1 | 20.9 | 5.3 |
| 1 3 0 | 2.8003 | 31.93 | 2 | 125.3 | 3.2 | 21.1 | 5.3 |
| 3 1 0 | 2.7961 | 31.98 | 2 | 125.1 | 3.2 | 21.6 | 5.6 |
| −1 1 3 | 2.7921 | 32.03 | 2 | 11.5 | 0.0 | 19.9 | 4.7 |
| 1 −3 0 | 2.7864 | 32.10 | 2 | 123.4 | 3.1 | 21.1 | 5.3 |
| 3 −1 0 | 2.7823 | 32.15 | 2 | 123.0 | 3.0 | 21.6 | 5.5 |
| 2 −2 2 | 2.6106 | 34.32 | 2 | 28.5 | 0.1 | 44.0 | 20.4 |
| 2 2 2 | 2.6103 | 34.33 | 2 | 53.4 | 0.5 | 52.0 | 28.5 |
| 2 2 −2 | 2.6103 | 34.33 | 2 | 27.0 | 0.1 | 43.4 | 19.8 |
| −2 2 2 | 2.5804 | 34.74 | 2 | 48.1 | 0.4 | 50.2 | 25.9 |
| 0 3 2 | 2.4882 | 36.07 | 2 | 74.3 | 0.9 | 29.9 | 8.6 |
| 1 −2 3 | 2.4717 | 36.32 | 2 | 124.9 | 2.4 | 46.7 | 20.7 |
| 2 −1 3 | 2.4706 | 36.33 | 2 | 143.9 | 3.2 | 52.4 | 26.1 |
| 1 2 −3 | 2.4683 | 36.37 | 2 | 124.2 | 2.4 | 47.0 | 20.9 |
| 2 1 3 | 2.4673 | 36.38 | 2 | 132.8 | 2.7 | 43.8 | 18.1 |
| 1 2 3 | 2.4587 | 36.52 | 2 | 140.9 | 3.0 | 47.7 | 21.3 |
| 2 3 0 | 2.4584 | 36.52 | 2 | 47.7 | 0.3 | 36.1 | 12.2 |
| 2 1 −3 | 2.4576 | 36.53 | 2 | 139.5 | 3.0 | 51.7 | 25.1 |
| 3 2 0 | 2.4566 | 36.55 | 2 | 48.4 | 0.4 | 36.3 | 12.4 |
| −1 2 3 | 2.4429 | 36.76 | 2 | 143.3 | 3.1 | 49.2 | 22.5 |
| −2 1 3 | 2.4418 | 36.78 | 2 | 131.9 | 2.6 | 44.4 | 18.3 |
| 2 −3 0 | 2.4397 | 36.81 | 2 | 47.8 | 0.3 | 36.1 | 12.1 |
| 3 −2 0 | 2.4380 | 36.84 | 2 | 48.7 | 0.4 | 36.4 | 12.2 |
| 2 3 −1 | 2.3804 | 37.76 | 2 | 91.1 | 1.2 | 25.0 | 5.5 |
| 3 2 −1 | 2.3759 | 37.84 | 2 | 115.1 | 1.9 | 31.9 | 8.9 |
| 3 −2 1 | 2.3676 | 37.97 | 2 | 114.5 | 1.8 | 31.5 | 8.6 |
| 0 0 4 | 2.3588 | 38.12 | 2 | 577.7 | 46.2 | 95.8 | 79.6 |
| 1 0 4 | 2.2838 | 39.42 | 2 | 46.7 | 0.3 | 28.1 | 6.5 |
| 0 1 4 | 2.2739 | 39.60 | 2 | 23.1 | 0.1 | 34.4 | 9.6 |
| 1 0 −4 | 2.2736 | 39.61 | 2 | 51.3 | 0.3 | 25.1 | 5.1 |
| 2 −2 3 | 2.2248 | 40.51 | 2 | 65.5 | 0.5 | 35.8 | 10.0 |
| 2 2 3 | 2.2199 | 40.61 | 2 | 91.5 | 1.0 | 39.9 | 12.3 |
| 2 2 −3 | 2.2198 | 40.61 | 2 | 65.8 | 0.5 | 36.3 | 10.2 |
| 0 4 0 | 2.2087 | 40.82 | 2 | 461.4 | 25.3 | 80.5 | 49.8 |
| 4 0 0 | 2.2047 | 40.90 | 2 | 450.4 | 24.0 | 79.2 | 48.0 |
| −2 2 3 | 2.1968 | 41.05 | 2 | 86.2 | 0.9 | 39.5 | 11.9 |
| 3 3 0 | 2.0891 | 43.27 | 2 | 81.4 | 0.7 | 61.3 | 26.0 |
| 3 −3 0 | 2.0720 | 43.65 | 2 | 81.2 | 0.7 | 61.8 | 26.0 |
| 0 4 −2 | 2.0073 | 45.13 | 2 | 6.7 | 0.0 | 28.0 | 5.0 |
| 4 0 2 | 2.0042 | 45.20 | 2 | 11.1 | 0.0 | 27.5 | 4.8 |
| 4 0 −2 | 1.9905 | 45.54 | 2 | 7.2 | 0.0 | 28.0 | 5.0 |
| 2 −3 3 | 1.9394 | 46.80 | 2 | 99.5 | 0.9 | 30.2 | 5.5 |
| 2 3 −3 | 1.9392 | 46.81 | 2 | 90.3 | 0.7 | 29.7 | 5.3 |
| 2 −2 4 | 1.8905 | 48.09 | 2 | 435.0 | 15.5 | 33.0 | 6.3 |
| 2 2 4 | 1.8846 | 48.25 | 2 | 404.2 | 13.3 | 29.9 | 5.1 |
| 2 2 −4 | 1.8845 | 48.25 | 2 | 439.4 | 15.7 | 33.2 | 6.3 |
| −2 2 4 | 1.8676 | 48.72 | 2 | 407.4 | 13.2 | 31.1 | 5.5 |
| 2 4 −2 | 1.8294 | 49.80 | 2 | 409.0 | 12.7 | 68.0 | 25.1 |
| 4 2 2 | 1.8277 | 49.85 | 2 | 371.2 | 10.4 | 49.8 | 13.5 |
| 2 −4 2 | 1.8244 | 49.95 | 2 | 404.8 | 12.3 | 66.0 | 23.6 |
| 2 4 2 | 1.8242 | 49.96 | 2 | 373.6 | 10.5 | 55.0 | 16.4 |
| 4 −2 2 | 1.8226 | 50.00 | 2 | 391.3 | 11.5 | 69.7 | 26.3 |
| 4 2 −2 | 1.8224 | 50.01 | 2 | 397.8 | 11.9 | 72.3 | 28.2 |
| 1 −1 5 | 1.8120 | 50.31 | 2 | 26.5 | 0.1 | 33.1 | 5.9 |
| −2 4 2 | 1.8088 | 50.41 | 2 | 374.2 | 10.3 | 57.0 | 17.3 |
| −4 2 2 | 1.8071 | 50.46 | 2 | 374.2 | 10.3 | 52.4 | 14.6 |
| 1 1 −5 | 1.8069 | 50.47 | 2 | 25.5 | 0.0 | 34.9 | 6.5 |
| 4 1 3 | 1.7765 | 51.39 | 2 | 144.0 | 1.5 | 31.6 | 5.2 |
| 4 −1 3 | 1.7754 | 51.43 | 2 | 169.0 | 2.0 | 33.2 | 5.7 |
| 1 4 3 | 1.7677 | 51.67 | 2 | 165.2 | 1.9 | 34.6 | 6.1 |
| 0 5 0 | 1.7670 | 51.69 | 2 | 70.9 | 0.3 | 32.5 | 5.4 |
| 4 1 −3 | 1.7657 | 51.73 | 2 | 165.8 | 1.9 | 33.4 | 5.7 |
| 5 0 0 | 1.7637 | 51.79 | 2 | 66.2 | 0.3 | 31.4 | 5.0 |
| −1 4 3 | 1.7595 | 51.93 | 2 | 166.7 | 1.9 | 34.2 | 5.9 |
| −4 1 3 | 1.7575 | 51.99 | 2 | 138.1 | 1.3 | 30.7 | 4.8 |
| 1 5 −1 | 1.7088 | 53.59 | 2 | 119.1 | 0.9 | 35.8 | 6.2 |
| 1 −5 1 | 1.7046 | 53.73 | 2 | 123.9 | 1.0 | 35.7 | 6.1 |
| 5 1 −1 | 1.7017 | 53.83 | 2 | 110.2 | 0.8 | 30.9 | 4.6 |
| 2 4 −3 | 1.6795 | 54.60 | 2 | 78.1 | 0.4 | 34.8 | 5.7 |
| 4 2 3 | 1.6782 | 54.65 | 2 | 109.1 | 0.7 | 41.1 | 7.9 |
| 2 −4 3 | 1.6776 | 54.67 | 2 | 82.8 | 0.4 | 36.9 | 6.4 |
| 2 4 3 | 1.6734 | 54.82 | 2 | 91.4 | 0.5 | 32.4 | 4.9 |
| −2 4 3 | 1.6596 | 55.31 | 2 | 86.3 | 0.4 | 31.6 | 4.6 |
| −4 2 3 | 1.6582 | 55.36 | 2 | 107.9 | 0.7 | 42.5 | 8.3 |
| 0 4 −4 | 1.6195 | 56.80 | 2 | 414.1 | 9.6 | 88.5 | 34.4 |
| 4 0 4 | 1.6179 | 56.86 | 2 | 384.6 | 8.3 | 100.7 | 44.5 |
| 0 4 4 | 1.6051 | 57.36 | 2 | 376.3 | 7.8 | 112.0 | 54.3 |
| 4 0 −4 | 1.6035 | 57.42 | 2 | 387.7 | 8.2 | 96.8 | 40.5 |
| 0 0 6 | 1.5725 | 58.66 | 2 | 77.7 | 0.3 | 64.9 | 17.6 |
| 4 4 0 | 1.5668 | 58.89 | 2 | 344.9 | 6.2 | 84.7 | 29.8 |
| 4 −4 0 | 1.5540 | 59.43 | 2 | 340.9 | 5.9 | 83.6 | 28.7 |
| 1 5 −3 | 1.5239 | 60.73 | 2 | 122.8 | 0.7 | 53.7 | 11.5 |
| 1 −5 3 | 1.5225 | 60.79 | 2 | 117.5 | 0.7 | 52.7 | 11.0 |
| 5 1 3 | 1.5219 | 60.81 | 2 | 116.7 | 0.7 | 50.3 | 10.0 |
| 5 −1 3 | 1.5205 | 60.88 | 2 | 170.0 | 1.4 | 65.9 | 17.2 |
| 3 5 0 | 1.5200 | 60.90 | 2 | 166.1 | 1.3 | 41.1 | 6.7 |
| 5 3 0 | 1.5187 | 60.96 | 2 | 163.6 | 1.3 | 40.9 | 6.6 |
| 1 5 3 | 1.5149 | 61.13 | 2 | 149.2 | 1.1 | 59.0 | 13.7 |
| 5 1 −3 | 1.5129 | 61.22 | 2 | 165.2 | 1.3 | 64.6 | 16.4 |
| −1 5 3 | 1.5090 | 61.39 | 2 | 155.4 | 1.1 | 60.8 | 14.5 |
| 3 −5 0 | 1.5089 | 61.39 | 2 | 161.8 | 1.2 | 41.0 | 6.6 |
| 5 −3 0 | 1.5076 | 61.45 | 2 | 159.2 | 1.2 | 40.7 | 6.5 |
| −5 1 3 | 1.5070 | 61.48 | 2 | 114.5 | 0.6 | 50.2 | 9.8 |
| 0 2 −6 | 1.4857 | 62.46 | 2 | 439.9 | 8.8 | 103.2 | 40.5 |
| 2 0 6 | 1.4854 | 62.47 | 2 | 397.2 | 7.2 | 77.4 | 22.8 |
| 0 2 6 | 1.4773 | 62.86 | 2 | 371.0 | 6.2 | 63.4 | 15.1 |
| 2 0 −6 | 1.4769 | 62.87 | 2 | 405.0 | 7.4 | 82.0 | 25.4 |
| 0 6 0 | 1.4725 | 63.08 | 2 | 109.9 | 0.5 | 42.7 | 6.9 |
| 6 0 0 | 1.4698 | 63.21 | 2 | 110.1 | 0.5 | 43.5 | 7.1 |
| 6 1 1 | 1.4365 | 64.86 | 2 | 144.2 | 0.9 | 44.6 | 7.2 |
| 1 −6 1 | 1.4358 | 64.89 | 2 | 141.7 | 0.8 | 36.6 | 4.8 |
| 1 6 1 | 1.4358 | 64.89 | 2 | 153.4 | 1.0 | 39.5 | 5.6 |
| −1 6 1 | 1.4314 | 65.12 | 2 | 154.7 | 1.0 | 38.4 | 5.3 |
| −6 1 1 | 1.4289 | 65.24 | 2 | 142.0 | 0.8 | 43.6 | 6.8 |
| 4 3 4 | 1.4180 | 65.81 | 2 | 80.2 | 0.3 | 37.1 | 4.9 |
| 3 4 4 | 1.4160 | 65.91 | 2 | 66.0 | 0.2 | 42.6 | 6.4 |
| 0 6 −2 | 1.4092 | 66.27 | 2 | 291.9 | 3.4 | 77.6 | 21.1 |
| 6 0 2 | 1.4068 | 66.40 | 2 | 250.4 | 2.5 | 55.0 | 10.6 |
| 0 6 2 | 1.4020 | 66.65 | 2 | 245.8 | 2.4 | 43.7 | 6.6 |
| −3 4 4 | 1.4016 | 66.68 | 2 | 66.8 | 0.2 | 42.8 | 6.4 |
| 6 0 −2 | 1.3997 | 66.78 | 2 | 256.3 | 2.6 | 59.5 | 12.2 |
| 0 3 −6 | 1.3924 | 67.18 | 2 | 21.3 | 0.0 | 49.1 | 8.3 |
| 3 0 6 | 1.3918 | 67.21 | 2 | 53.6 | 0.1 | 55.8 | 10.7 |
| 0 3 6 | 1.3820 | 67.75 | 2 | 77.4 | 0.2 | 59.7 | 12.1 |
| 3 0 −6 | 1.3814 | 67.78 | 2 | 46.1 | 0.1 | 54.4 | 10.0 |

## Limits

As a test, six supercells were drawn from the harmonic phonons' own distribution of displacements, with zero-point motion. This is the rms force that the harmonic constants miss in them, as a share of the whole, at the first of 100, 300 and 600 K where it passes 40%. A large share need not shift an element's mean frequency much.

| T (K) | All atoms of F1 | O | Na | Sb | Cs |
| --- | --- | --- | --- | --- | --- |
| 300 | 38% | 45% | 36% | 28% | 45% |
| 600 | 55% | 61% | 47% | 40% | 63% |

Texture, absorption, anomalous scattering and diffuse scattering are left out. Each ordering is periodic, so lines that come only from its order would be weaker, broader or absent in a disordered sample. With the force constants interpolated between the supercell's own wave vectors, F1 has imaginary modes down to 0.19i THz, which are left out of any sum that meets them. At q = (1/8, −1/8, 0) in the conventional cell's reciprocal axes, interpolation gives 0.19i THz, and a supercell that holds that wave vector gives 0.22 THz. So that mode is an artefact of the interpolation. In F1 55% of the rms force at 600 K isn't harmonic, so its values at that temperature and above are rough. For Cs in F1 45% of the rms force isn't harmonic at 300 K, so that element's motion is rough from there. No separate long-range electric term is added to the phonons, so the splitting of longitudinal from transverse optical modes is missing at Γ and rough near it.
